# The vibrations of GdHoScSnBr11

The nominal charges in GdHoScSnBr11 are Gd +3, Ho +3, Sc +3, Sn +2 and Br -1. These are the harmonic vibrations of its low states, in a learned interatomic potential.

## S1, at 0.0 meV/atom

Harmonic phonons, in a supercell of 120 atoms: the mean frequency is 3.35 THz and the highest 8.72 THz.
This small supercell only interpolates most wave vectors, so imaginary modes in it are weak evidence of instability. They came out at q = (0.5, 0.5, 0), 0.51i THz (its cell is too large to follow); q = (0.5, 0.5, 0.5), 0.45i THz (its cell is too large to follow).
On the mesh, 0.1% of the modes came out below 0.3i THz. Imaginary modes count as real in what follows.
The zero-point energy is 20.8 meV/atom. The vibrational free energy is -60.0 meV/atom at 300 K and -438.7 at 900 K, with entropies of 5.41 and 8.67 k per atom.

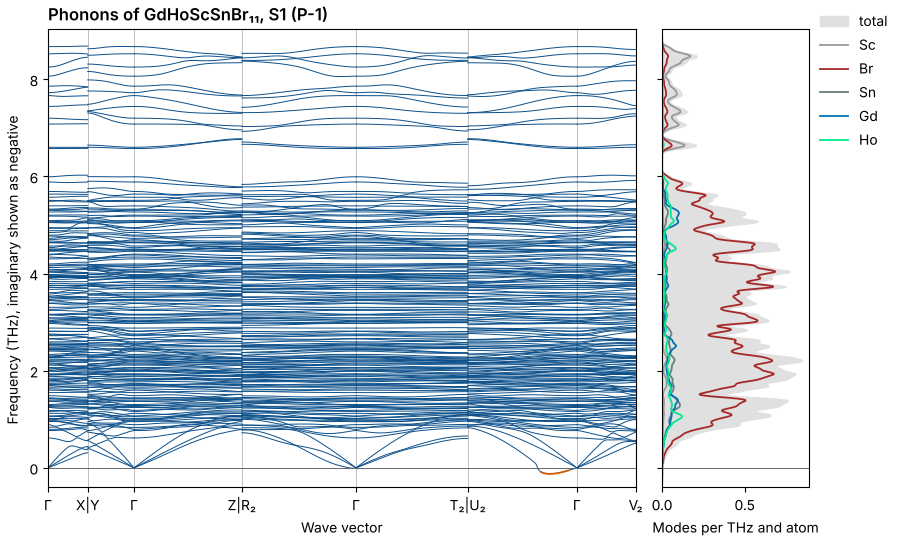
The phonon dispersion of S1, the lowest state, and its density of states by element, from finite displacements in a supercell of 960 atoms in the learned potential, with no splitting of longitudinal and transverse optical modes at Γ. A branch dips to 0.12i THz, but only where it is interpolated: at the wave vectors that the supercell holds, none is imaginary. The search's smaller supercell had given 0.51i THz at q = (0.5, 0.5, 0), which this one doesn't bear out. The top tenth of the frequency range, which ends near 8.7 THz, is 79% Sc and 19% Br by kinetic energy, and the lowest 15% of the modes are 64% Br.

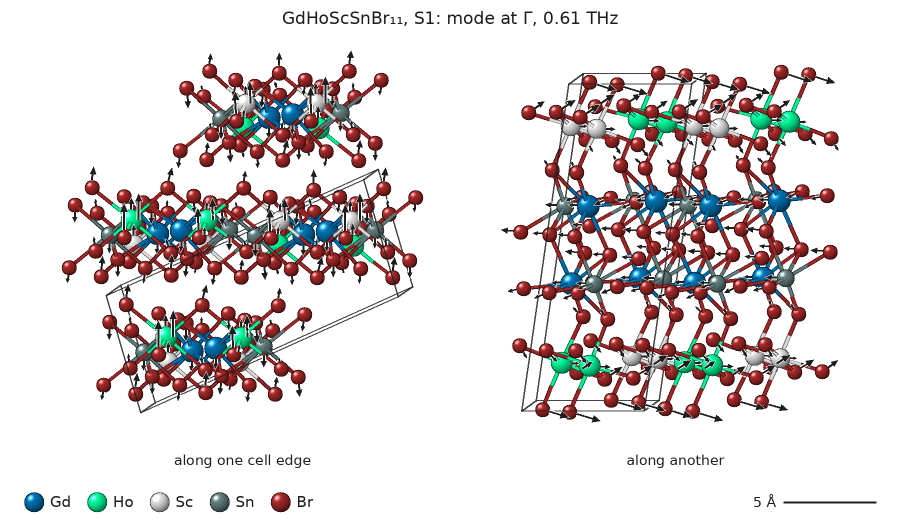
The lowest optical mode at Γ, in S1: 0.61 THz (20 cm⁻¹). By kinetic energy it is 75% Br. The arrows give the atoms' displacements, much enlarged and seen along two edges of the cell. Those under 15% of the largest are left out.

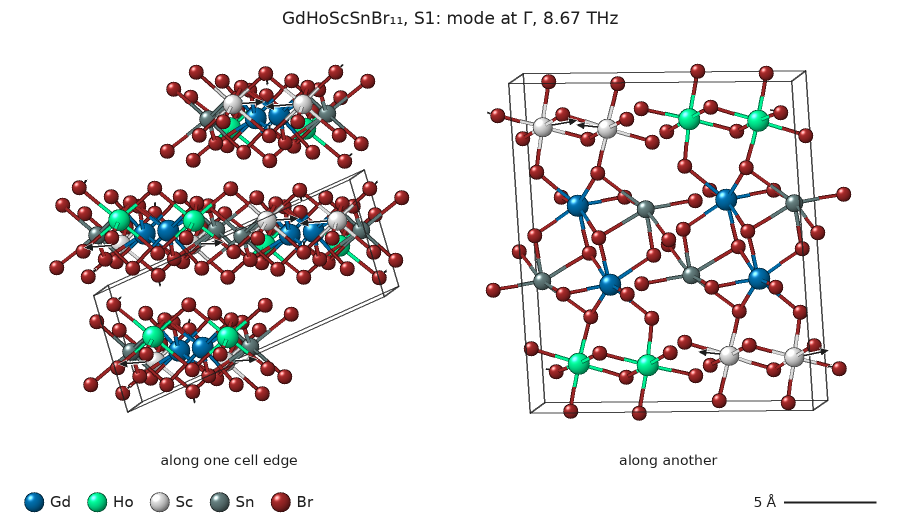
The highest mode at Γ, in S1: 8.67 THz (289 cm⁻¹). By kinetic energy it is 85% Sc and 15% Br. The arrows give the atoms' displacements, much enlarged and seen along two edges of the cell. Those under 15% of the largest are left out.
